# Surface energies, cleavage and equilibrium shape: Sr6Ti3Ge2RuO18, polymorph F1

The nominal charges in Sr6Ti3Ge2RuO18 are Sr +2, Ti +4, Ge +4, Ru +4 and O -2.

## Set-up

The slabs are cut from F1-2, the ordering of polymorph F1 that stands for the most weight at 300 K, 48%. All the spins start parallel, as in the lowest order that fits the crystal's cell. No other order or filling of the orbitals was tried in the slabs. U is 1.7 eV on Ru, as calculated for this crystal. The crystal's cell and atoms were relaxed without U, and are kept. Miller indices refer to the conventional Cc cell with a = 9.481, b = 16.394 and c = 9.475 Å, α = 90.0°, β = 109.6° and γ = 90.0°.

A face's energy γ is what it costs to make a unit of its area, found from a slab with two faces: γ = (E_slab − N e_crystal)/2A, where the slab has N atoms and A is the area of one side. It sets which faces a crystal shows, where it cleaves, and how much small particles or thin films pay for their surface.

The many faces and cuts are ranked first in PET-OMat, an open machine-learned potential trained on PBE and PBE+U, with the D3 dispersion correction added. The faces tried are the lattice's densest planes and those whose planes of atoms lie furthest apart. Each is cut between every two planes of atoms, through a plane whose atoms can be shared between the two sides, and along the path that breaks the weakest bonds, which needn't be flat. Every slab has the crystal's own composition. The lowest cuts are relaxed with their middle held, first in their own symmetry and then after a random shake of 0.1 Å.

## The ranking in PET-OMat

| Face | Spacing of lattice planes (Å) | Widest empty space between planes of atoms (Å) | Faces of its kind, with their opposites |
| --- | --- | --- | --- |
| (001) | 8.93 | 1.08 | 2 |
| (010) | 8.20 | 1.32 | 2 |
| (110) | 7.84 | 0.34 | 4 |
| (1 1 −1) | 7.00 | 0.55 | 4 |
| (021) | 6.04 | 0.26 | 4 |
| (111) | 5.18 | 0.83 | 4 |
| (2 0 −1) | 4.67 | 0.54 | 2 |
| (130) | 4.66 | 0.55 | 4 |
| (1 1 −2) | 4.49 | 0.18 | 4 |
| (100) | 4.47 | 1.07 | 2 |
| (1 0 −1) | 3.87 | 1.86 | 2 |
| (131) | 3.86 | 1.86 | 4 |
| (101) | 2.73 | 1.31 | 2 |
| (1 3 −3) | 2.73 | 1.30 | 4 |

(101) and (1 3 −3) gave no usable slab, being too large or rejected as below.

For the cuts that were relaxed the program returned the following, with energies in J/m². Each relaxation has at most 90 steps, and a shake is kept only if it gains over 0.02 J/m² and 4%. A result is rejected if an atom moves over 3 Å, atoms come too close, the slab swells by 2.4 Å or its surface energy falls below −0.03 J/m², which may also drop a real reconstruction. Broken bonds are counted for one surface cell, whose area is given. A bond's cutoff is put in the widest gap among that pair's distances in the crystal, between 1.15 and 1.4 times the shortest, which gives 2.41 Å for Ge–O, 3.43 Å for Sr–O, 2.45 Å for Ru–O and 2.39 Å for Ti–O.

| Face | Atoms | Area (Å²) | Like sides | Broken bonds | Largest move (Å) | As cut | Relaxed | Shaken |
| --- | --- | --- | --- | --- | --- | --- | --- | --- |
| (131) | 180 | 179.5 | no | 48 Sr–O, 2 Ru–O, 6 Ti–O, 4 Ge–O | 0.14 | 1.486 | 1.351 | 1.351 |
| (131) | 180 | 179.5 | no | 48 Sr–O, 6 Ti–O, 2 Ru–O, 4 Ge–O | 0.15 | 1.489 | 1.353 | 1.353 |
| (1 0 −1) | 180 | 179.2 | no | 6 Ti–O, 48 Sr–O, 4 Ge–O, 2 Ru–O | 0.13 | 1.483 | 1.353 | 1.353 |
| (1 0 −1) | 180 | 179.2 | no | 48 Sr–O, 4 Ge–O, 6 Ti–O, 2 Ru–O | 0.12 | 1.488 | 1.357 | 1.357 |
| (021) | 120 | 114.9 | no | 5 Ge–O, 34 Sr–O, 6 Ti–O | 1.69 | 2.323 | 1.498 | 1.498 |
| (111) | 120 | 133.8 | no | 40 Sr–O, 5 Ge–O, 6 Ti–O, 1 Ru–O | 3.00 | 2.463 | 1.507 | 1.507 |
| (110) | 120 | 88.4 | no | 4 Ge–O, 26 Sr–O, 4 Ti–O, 1 Ru–O | 1.61 | 2.644 | 1.508 | 1.508 |
| (021) | 120 | 114.9 | no | 6 Ti–O, 34 Sr–O, 1 Ru–O, 4 Ge–O | 2.98 | 2.330 | 1.514 | 1.514 |
| (1 1 −2) | 180 | 154.6 | no | 8 Ge–O, 46 Sr–O, 6 Ti–O, 1 Ru–O | 1.51 | 2.506 | 1.534 | 1.534 |
| (1 1 −2) | 180 | 154.6 | no | 8 Ge–O, 46 Sr–O, 6 Ti–O, 1 Ru–O | 1.59 | 2.505 | 1.537 (cut to 40 steps, as more were rejected) | rejected |
| (1 1 −1) | 120 | 99.1 | no | 6 Ge–O, 28 Sr–O, 4 Ti–O | 0.37 | 2.154 | 1.547 | 1.547 |
| (1 1 −1) | 120 | 99.1 | no | 6 Ge–O, 28 Sr–O, 4 Ti–O | 0.31 | 2.162 | 1.573 | 1.573 |
| (010) | 120 | 84.6 | yes | 24 Sr–O, 2 Ru–O, 6 Ti–O | 1.33 | 2.728 | 1.611 | 1.611 |
| (2 0 −1) | 120 | 148.6 | no | 42 Sr–O, 9 Ge–O, 3 Ti–O, 3 Ru–O | 0.93 | 2.297 | 1.628 | 1.628 |
| (111) | 120 | 133.8 | no | 7 Ge–O, 40 Sr–O, 2 Ti–O, 3 Ru–O | 2.44 | 2.458 | 1.642 | 1.642 |
| (111) | 120 | 133.8 | no | 44 Sr–O, 10 Ti–O, 2 Ru–O | 1.86 | 2.624 | 1.658 | 1.658 |
| (010) | 120 | 84.6 | no | 24 Sr–O, 6 Ge–O, 2 Ru–O | 1.22 | 2.833 | 1.663 | 1.663 |
| (111) | 120 | 133.8 | no | 40 Sr–O, 9 Ti–O, 3 Ru–O | 2.12 | 2.518 | 1.667 | 1.667 |
| (021) | 120 | 114.9 | no | 6 Ti–O, 34 Sr–O, 5 Ru–O | 1.55 | 2.610 | 1.687 | 1.687 |
| (001) | 120 | 77.7 | no | 6 Ge–O, 18 Sr–O, 3 Ru–O | 1.91 | 2.547 | 1.730 (cut to 40 steps, as more were rejected) | rejected |
| (110) | 120 | 88.4 | no | 1 Ti–O, 26 Sr–O, 2 Ru–O, 6 Ge–O | 1.09 | 2.610 | 1.731 | 1.731 |
| (131) | 180 | 179.5 | no | 64 Sr–O, 10 Ti–O, 2 Ru–O | 0.39 | 2.249 | 1.746 | 1.746 |
| (110) | 120 | 88.4 | no | 3 Ru–O, 26 Sr–O, 6 Ti–O | 1.27 | 2.583 | 1.752 | 1.752 |
| (1 1 −2) | 180 | 154.6 | no | 46 Sr–O, 3 Ru–O, 12 Ti–O | 1.97 | 2.746 | 1.760 | 1.760 |
| (1 1 −1) | 120 | 99.1 | no | 4 Ru–O, 32 Sr–O, 6 Ti–O | 2.88 | 2.995 | 1.761 | 1.761 |
| (010) | 120 | 84.6 | yes | 24 Sr–O, 8 Ti–O | 1.26 | 2.982 | 1.765 | 1.764 |
| (110) | 120 | 88.4 | no | 26 Sr–O, 4 Ti–O, 5 Ru–O | 1.52 | 2.983 | 1.769 | 1.769 |
| (130) | 120 | 148.8 | no | 6 Ti–O, 42 Sr–O, 6 Ge–O, 3 Ru–O | 0.54 | 2.324 | 1.802 | 1.802 |
| (2 0 −1) | 120 | 148.6 | no | 6 Ge–O, 3 Ru–O, 42 Sr–O, 6 Ti–O | 1.03 | 2.343 | 1.803 | 1.803 |
| (010) | 120 | 84.6 | yes | 24 Sr–O, 4 Ge–O, 4 Ru–O | 1.13 | 2.926 | 1.812 | 1.812 |
| (130) | 120 | 148.8 | no | 3 Ru–O, 6 Ge–O, 6 Ti–O, 42 Sr–O | 0.57 | 2.326 | 1.819 | 1.819 |
| (100) | 180 | 155.3 | no | 12 Ge–O, 6 Ru–O, 36 Sr–O | 0.86 | 2.564 | 1.827 | 1.827 |
| (100) | 180 | 155.3 | no | 12 Ge–O, 6 Ru–O, 36 Sr–O | 0.91 | 2.551 | 1.832 | 1.832 |
| (1 1 −1) | 120 | 99.1 | no | 8 Ti–O, 28 Sr–O, 1 Ru–O, 1 Ge–O | 2.09 | 2.568 | 1.834 | 1.834 |
| (100) | 180 | 155.3 | no | 12 Ge–O, 6 Ru–O, 36 Sr–O | 1.02 | 2.557 | 1.837 | rejected |
| (1 0 −1) | 180 | 179.2 | no | 64 Sr–O, 8 Ti–O, 4 Ru–O | 0.39 | 2.412 | 1.848 | 1.848 |
| (001) | 120 | 77.7 | no | 22 Sr–O, 7 Ti–O, 2 Ru–O | 1.45 | 2.898 | 1.906 | 1.906 |
| (130) | 120 | 148.8 | no | 42 Sr–O, 11 Ti–O, 2 Ru–O, 2 Ge–O | 1.37 | 2.549 | 1.953 | 1.953 |
| (001) | 120 | 77.7 | no | 9 Ti–O, 18 Sr–O | 0.64 | 2.994 | 2.066 | 2.066 |
| (021) | 120 | 114.9 | no | 42 Sr–O, 9 Ti–O, 2 Ru–O | 2.35 | 3.025 | 2.121 (cut to 40 steps, as more were rejected) | rejected |
| (100) | 180 | 155.3 | no | 12 Ti–O, 52 Sr–O, 6 Ru–O | 2.20 | 2.922 | 2.194 | 2.193 |
| (001) | 120 | 77.7 | no | 3 Ru–O, 6 Ge–O, 18 Sr–O | 0.56 | 2.621 | 2.233 | 2.233 |
| (130) | 120 | 148.8 | no | 10 Ti–O, 50 Sr–O, 5 Ru–O | 1.52 | 2.841 | 2.244 | 2.244 |
| (2 0 −1) | 120 | 148.6 | no | 46 Sr–O, 1 Ge–O, 12 Ti–O, 2 Ru–O | 1.95 | 3.012 | 2.264 | 2.264 |
| (100) | 180 | 155.3 | no | 18 Ti–O, 36 Sr–O | 0.45 | 3.159 | 2.297 | 2.294 |
| (2 0 −1) | 120 | 148.6 | no | 5 Ru–O, 54 Sr–O, 10 Ti–O | 1.95 | 2.968 | 2.412 | 2.412 |

A face's best cut is its lowest, though a tie within 5% goes to one with like sides, and then to the one with fewest atoms. The whole ranking took 8 minutes on a machine with 60 CPU cores.

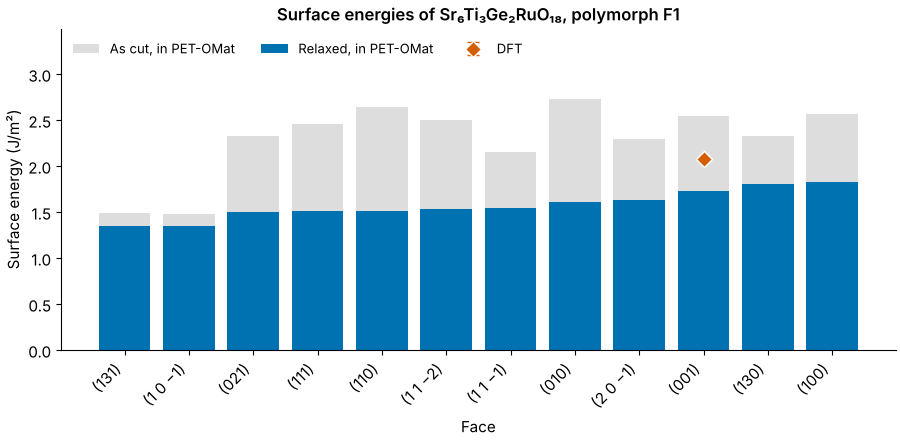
The energy of each face's best cut, before and after relaxing in PET-OMat, and in DFT for the faces that were run there, with their numerical errors where those are larger than the markers.

## The equilibrium shape

By Wulff's construction, the shape of least surface energy for its volume has each face at a distance from the centre in proportion to its γ. A face whose plane lies outside the others' doesn't appear. Where a slab's sides differ, both get their mean energy.

| Face | γ (J/m²) | Share of the area |
| --- | --- | --- |
| (131) | 1.351 | 27% |
| (1 0 −1) | 1.353 | 14% |
| (021) | 1.498 | 11% |
| (111) | 1.507 | 9% |
| (110) | 1.508 | 14% |
| (1 1 −2) | 1.534 | 8% |
| (1 1 −1) | 1.547 | 9% |
| (010) | 1.611 | 6% |
| (2 0 −1) | 1.628 | 1% |
| (001) | 1.730 | 1% |
| (130) | 1.802 | none |
| (100) | 1.827 | none |

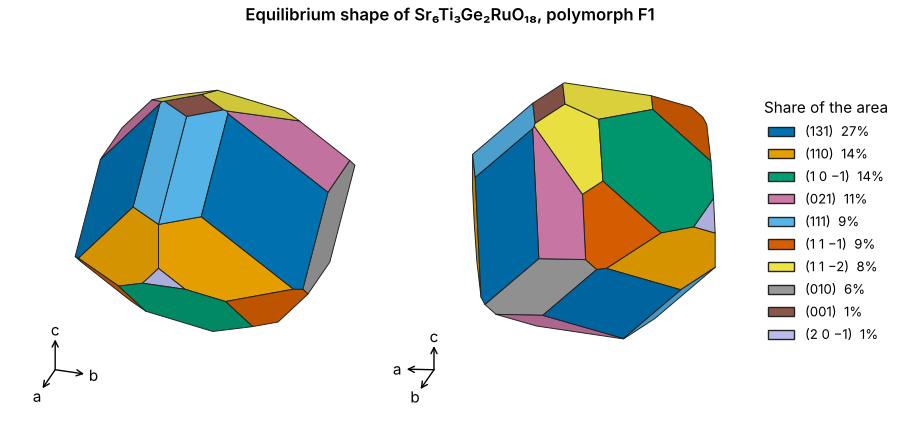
The equilibrium shape by Wulff's construction from PET-OMat's surface energies, seen from two directions. Faces that symmetry makes equal share a colour with their opposites, and the arrows are the cell's edges. It lacks (101), (1 3 −3), which gave no usable slab.

The mean over the area is Σ share × γ = 1.458 J/m², and the faces' spread about it is 6% of that. With the distances in units of γ, the shape has an area of 32.71 and a volume of 15.9, so its shape factor A/V^(2/3) is 5.17, against (36π)^(1/3) = 4.84 for a sphere. The crystal has 11.56 Å³ an atom, so a particle whose volume is that of a cube of side L has a surface energy per atom of 90.98 meV/Å² × 5.17 × 11.56 Å³/L, which is 109 meV for 5 nm, 27 meV for 20 nm and 5 meV for 100 nm.

## Slabs in DFT

The face (001) is calculated in r²SCAN+rVV10+U, in VASP with a 600 eV cutoff. Each run starts from PET-OMat's slab. After each DFT point, the next geometry is the least of PET-OMat's energy with its slope corrected to DFT's forces, within 0.2 Å.

### The (001) face

The slab has 120 atoms in 2 repeats of the crystal, and as cut is 17.8 Å thick between its outermost atoms, with 15.4 Å of vacuum. Its surface cell is 9.469 by 9.469 Å at 119.9°, with an area of 77.71 Å², and its k-mesh is 3×3×1. The cut breaks 6 Ge–O bonds, 18 Sr–O bonds and 3 Ru–O bonds in each surface cell. For speed the projectors are applied in real space, here and in the crystal's run. Its two sides differ, so a dipole correction is applied, and the energy is the mean of the two. The 33 atoms nearest the middle are held.

The crystal itself is calculated first, in a cell with the same surface vectors and a 3×3×3 mesh, so that errors of the mesh cancel. VASP printed:

```
  FREE ENERGIE OF THE ION-ELECTRON SYSTEM (eV)
  ---------------------------------------------------
  free  energy   TOTEN  =      -810.98864168 eV

  energy  without entropy=     -810.98864168  energy(sigma->0) =     -810.98864168

 POSITION                                       TOTAL-FORCE (eV/Angst)
 -----------------------------------------------------------------------------------
     -1.60754      2.71121      8.34017         0.012838      0.001406      0.014148
      0.78410      4.09662      8.32942        -0.006653     -0.029596      0.010429
      0.77664      1.34386      8.34308         0.008899      0.000277     -0.009374
     -0.05759     -0.03316      6.10581        -0.180694      0.000387     -0.128241
      2.37162      1.37587      6.10096         0.049044      0.107187     -0.083562
      2.35017     -1.37930      6.12064        -0.019512      0.024964      0.033430
     -3.19433      5.44896      3.89604        -0.000312      0.000437      0.003309
     -0.78816      6.84215      3.87891        -0.007768      0.001297      0.017613
     -0.81311      4.09691      3.92466        -0.062503      0.130211      0.090454
      0.00375      5.44963      6.15540        -0.004147      0.001505      0.002613
      7.04648     -1.42394      6.15965        -0.008883     -0.002051     -0.003648
      2.33955      4.10541      6.12769         0.008029     -0.013092     -0.007184
      1.57207      2.71753      3.87948        -0.004198      0.007851     -0.009374
      3.95427      4.09697      3.86582        -0.022334     -0.020528      0.010429
      3.94634      1.33306      3.87657        -0.005184      0.011828      0.014148
      3.17748     -0.03588      1.69078         0.007817     -0.006758     -0.001941
      5.51365      1.32506      1.70386         0.018278      0.006407      0.002853
      0.78704      6.85911      1.68002         0.006464     -0.005226     -0.004882
      6.24916     -0.04010      3.89315         0.005296      0.003305     -0.000744
     -0.83840      1.31091      3.89961        -0.057798     -0.083550      0.042585
      3.92774      6.76876      3.88037        -0.006484     -0.007797     -0.004464
      3.18609      5.44953      1.66410        -0.015351      0.000429     -0.007184
     -3.95405      6.77136      1.69606         0.002652     -0.008722     -0.003648
      5.51619      4.09545      1.69181         0.003372     -0.002843      0.002613
      3.16184     -0.03549      8.38826         0.144033      0.010771      0.090454
      5.52880      1.35537      8.34250         0.004999     -0.006086      0.017613
      5.52138     -1.42502      8.35964         0.000535     -0.000052      0.003309
     -1.57301      2.72316      1.65704         0.031369     -0.004460      0.033430
      0.80430      4.11593      1.63736         0.068442      0.095969     -0.083562
      0.79464      1.30766      1.64222         0.090459     -0.156421     -0.128241
      3.11307      5.40621      8.34397        -0.003524     -0.009509     -0.004464
      0.75973     -1.44696      8.36321        -0.043589     -0.091767      0.042585
     -3.94627      4.02226      8.35674         0.000223      0.006238     -0.000744
      4.75785      2.72911      6.14362        -0.007754      0.002996     -0.004882
     -2.39619      4.06566      6.16746        -0.003563      0.019038      0.002853
     -2.41057      1.36203      6.15438        -0.009757      0.003404     -0.001941
      1.56211      5.48425      0.57379        -0.023642      0.045211      0.030380
     -1.57864      5.42955      5.00254         0.037488     -0.068943     -0.051965
      3.17963      2.71517      5.03739         0.050977      0.002058      0.030380
     -1.61146     -0.03395      5.00404         0.047189     -0.007429      0.040663
      6.28803      2.71392      0.53894        -0.078453     -0.001893     -0.051965
      1.56897     -0.03953      0.54044        -0.029975      0.037195      0.040663
      1.56407      5.43939      7.24745        -0.004000      0.004996     -0.005080
      4.71572     -0.01667      2.78881        -0.012890     -0.003104     -0.007685
      4.72908      5.44273      2.78385         0.006326     -0.000975     -0.005080
     -3.16114      2.70486      7.25240         0.003739     -0.012720     -0.007685
     -0.02669      2.71982      6.13973        -0.008537     -0.005923     -0.007934
      1.56744     -0.04421      3.88018        -0.014987      0.003936     -0.011124
     -1.59547      5.46124      1.66163        -0.001955      0.007869      0.006852
      1.58103      5.46073      3.90987        -0.004244      0.004150      0.004344
      3.16534      2.70754      1.67613        -0.000875     -0.010353     -0.007934
     -1.58650      5.42949      8.36664         0.000724      0.005858      0.007046
      7.87765     -0.03470      1.66181         0.016353     -0.001554      0.000993
      3.14981      2.71983      8.37346         0.005714     -0.001608      0.004344
      4.73457     -0.03310      6.12523         0.007796      0.002231      0.006852
     -1.61476     -0.03761      8.34378         0.010886     -0.011027     -0.011124
     -4.75382      5.43643      6.12541        -0.009503      0.013399      0.000993
      6.29189      2.70708      3.90305         0.004716      0.003549      0.007046
      1.54995     -0.02452      7.23979         0.082374     -0.042546      0.020114
      0.00035      2.70529      2.77619        -0.077962      0.050176      0.020114
 -----------------------------------------------------------------------------------
    total drift:                                0.002304      0.005545      0.030135
```

Its 60 atoms have −810.9886 eV, or −13.51648 eV each, and its largest force is 0.222 eV/Å. Those leftover forces are taken off the slab's, and the work that they do is added back to its energy, so that only the face moves the atoms.

The slab's point 1:

```
       N       E                     dE             d eps       ncg     rms          rms(c)
DAV:   1    -0.161605997482E+04   -0.16161E+04   -0.37303E+01 21735   0.285E+01    0.390E+01
DAV:   2    -0.160261722296E+04    0.13443E+02   -0.50549E+01 21045   0.232E+01    0.302E+01
DAV:   3    -0.160287150740E+04   -0.25428E+00   -0.28084E+01 23865   0.111E+01    0.268E+01
DAV:   4    -0.160156212661E+04    0.13094E+01   -0.11056E+01 24000   0.800E+00    0.227E+01
DAV:   5    -0.160204938537E+04   -0.48726E+00   -0.21302E+00 22155   0.478E+00    0.142E+01
DAV:   6    -0.160184456054E+04    0.20482E+00   -0.19341E+00 22380   0.483E+00    0.693E+00
DAV:   7    -0.160176642679E+04    0.78134E-01   -0.89389E-01 23415   0.340E+00    0.337E+00
DAV:   8    -0.160181655558E+04   -0.50129E-01   -0.49749E-01 23745   0.175E+00    0.511E+00
DAV:   9    -0.160180036841E+04    0.16187E-01   -0.91309E-02 22725   0.919E-01    0.402E+00
DAV:  10    -0.160180058307E+04   -0.21466E-03   -0.40838E-02 24270   0.707E-01    0.413E+00
DAV:  11    -0.160180974585E+04   -0.91628E-02   -0.33585E-01 23235   0.110E+00    0.275E+00
DAV:  12    -0.160179855173E+04    0.11194E-01   -0.16268E-01 21720   0.807E-01    0.188E+00
DAV:  13    -0.160181326390E+04   -0.14712E-01   -0.45763E-02 23325   0.688E-01    0.172E+00
DAV:  14    -0.160181744494E+04   -0.41810E-02   -0.34193E-02 24330   0.547E-01    0.173E+00
DAV:  15    -0.160181250862E+04    0.49363E-02   -0.18776E-02 24000   0.332E-01    0.534E-01
DAV:  16    -0.160181835637E+04   -0.58477E-02   -0.38171E-02 21555   0.396E-01    0.242E+00
DAV:  17    -0.160180756524E+04    0.10791E-01   -0.18234E-02 20115   0.365E-01    0.578E-01
DAV:  18    -0.160181180593E+04   -0.42407E-02   -0.16573E-02 21045   0.196E-01    0.816E-01
DAV:  19    -0.160181388822E+04   -0.20823E-02   -0.41108E-03 19650   0.152E-01    0.164E+00
DAV:  20    -0.160180908182E+04    0.48064E-02   -0.28583E-03 19470   0.124E-01    0.160E+00
DAV:  21    -0.160180782742E+04    0.12544E-02   -0.61173E-04 19860   0.644E-02    0.140E+00
DAV:  22    -0.160180777776E+04    0.49663E-04   -0.85205E-04 19860   0.970E-02    0.881E-01
DAV:  23    -0.160180956151E+04   -0.17838E-02   -0.44873E-03 21420   0.136E-01    0.201E-01
DAV:  24    -0.160181210508E+04   -0.25436E-02   -0.22371E-03 17595   0.107E-01    0.211E-01
DAV:  25    -0.160181215531E+04   -0.50221E-04   -0.53055E-04 18945   0.559E-02    0.672E-02
DAV:  26    -0.160181212221E+04    0.33100E-04   -0.13214E-04 14175   0.376E-02
   1 F= -.16018121E+04 E0= -.16018016E+04  d E =-.210203E-01  mag=     2.3480

  FREE ENERGIE OF THE ION-ELECTRON SYSTEM (eV)
  ---------------------------------------------------
  free  energy   TOTEN  =     -1601.81212221 eV

  energy  without entropy=    -1601.79110196  energy(sigma->0) =    -1601.80161208

 dipolmoment           0.000000      0.000000     -0.196583 electrons x Angstroem

 POSITION                                       TOTAL-FORCE (eV/Angst)
 -----------------------------------------------------------------------------------
      0.61718      4.25604      8.75639         0.236337      0.199835     -0.114114
      7.94209      2.49744      8.55873        -0.284144      0.075715      0.101926
      5.51575      1.39371      8.81556         0.151972      0.114940      0.008094
      0.92625      1.38817      8.76972        -0.475869      0.710941      0.622347
      3.19784      4.99725      8.56761        -0.328142      0.267562     -0.021195
      5.76376      4.00505      8.76799        -0.107852     -0.090241      0.089904
      1.30299      6.88382      8.91370        -0.027849     -0.428233     -0.313451
      5.43716      6.70485      8.86195        -0.213785     -0.247478      0.198572
     -1.36218      7.92613      8.65750         0.357789      0.067783      0.435112
      8.67455      1.21864     10.88621        -0.212886     -0.301523      0.369422
      3.75983      6.68698     10.95304        -0.126425      0.200639      0.203387
      6.26503      0.04213     11.20484        -0.246125     -0.014353     -0.258506
      1.54434      2.72837     11.02763         0.193103      0.091288      0.155862
     -0.94480      3.99264     11.03731         0.047482      0.057389      0.097740
      6.27168      5.44663     11.09669         0.096856     -0.036118     -0.011019
      3.82344      1.22818     11.00075        -0.060213      0.246567      0.136778
      3.94963      3.90872     11.01692         0.009780      0.101398      0.029917
     -0.73093      6.66735     10.98762        -0.070763     -0.129171      0.076415
      2.34560      1.36384     13.26000        -0.027246     -0.067763      0.146699
     -2.30695      6.79470     13.25720        -0.010907     -0.005820      0.151265
      7.07381      4.10900     13.30972        -0.113226     -0.156153      0.128919
      4.75721      8.10420     13.16889         0.506500     -0.111732      0.532365
      2.40181      4.03386     13.26667        -0.038921      0.172871      0.147824
     -0.02855      5.37650     13.24298         0.187712      0.009772      0.172548
      4.72680      2.61751     13.23991         0.003704      0.066408      0.114236
      2.35273      6.80468     13.30745         0.035415     -0.050417      0.114696
      7.21131      1.35113     13.30926        -0.100760      0.014205      0.025073
      5.52853      6.83480     15.48070        -0.709702     -1.120203      0.950334
      3.09932      5.42577     15.48556         1.377288      0.046824      1.145519
      5.50708      4.07963     15.50039        -0.442957      0.448238      0.443649
      0.75024      1.35717     15.50744        -0.049772     -0.305210     -0.140993
     -1.55428      8.18804     15.52337        -0.210534     -0.077222      0.133506
      0.74634      6.82096     15.53412         0.111612     -0.159704     -0.148474
      7.88347      2.70139     15.53515         0.005759      0.101975      0.341859
      0.73435      4.03499     15.53940         0.259505      0.246459     -0.045925
      5.48354      1.31742     15.54720         0.109652      0.049584     -0.053775
      8.66382      1.34838     17.70916         0.114620     -0.198204     -0.129314
      1.54937      8.17014     17.71991         0.053102     -0.198424     -0.247377
     -0.78332      6.81430     17.72225        -0.192479     -0.308252      0.052171
      3.93355      6.80279     17.72282         0.218133     -0.446768     -0.160875
      1.52376      2.65797     17.72371        -0.013416     -0.042799     -0.503422
      3.93346      1.27402     17.73649         0.077682      0.219943     -0.010846
     -0.79074      4.03391     17.73938        -0.186499      0.229596      0.317062
      3.91664      4.01197     17.74295         0.742038      1.372933     -1.188957
      6.31875      5.42344     17.76800        -1.237196     -0.194700     -1.074316
      2.32596      6.84645     19.99174         0.080157     -0.053433     -0.113964
      2.22707      4.08006     19.82983         0.211681     -0.214684     -0.198310
     -0.05150      5.50431     20.07969        -0.772768     -0.059129     -0.594600
      4.72444      8.20609     20.02401         0.011066     -0.002502     -0.117300
      7.03645      1.42404     19.88656         0.092655     -0.162066     -0.051010
      4.70194      2.79568     20.00919        -0.104313     -0.004407     -0.291592
     -2.48383      6.82404     19.92672        -0.000123     -0.076233     -0.091544
      2.34076      1.30131     19.96156         0.097207      0.181176     -0.161637
      7.06236      4.07312     20.10266        -0.053519      0.061235     -0.201167
      5.46963      6.80627     22.25082         0.023095      0.063683      0.039478
      5.53228      3.86958     22.43007         0.006020     -0.011740     -0.043142
      5.47020      1.26305     22.04438        -0.054117      0.133351     -0.023060
      3.22783      5.19737     21.95843         0.691448     -0.137727      0.231346
      0.95755      1.29681     22.26276        -0.054841     -0.027717     -0.122398
      7.86519      2.53215     22.20639        -0.062568      0.022452     -0.031269
     -1.57609      8.06305     22.10010        -0.282452      0.156777     -0.046159
      0.91376      3.94611     22.18920        -0.001688     -0.069704     -0.022068
      0.90172      6.68323     22.45154        -0.065571      0.099562      0.000153
      4.65557      3.72695     26.14514        -0.289462      0.007781      0.334737
      1.52494      3.35228     25.80641        -0.110474      0.552148      0.362596
      3.50590      1.61878     24.36118        -0.372821      1.126841      0.888388
      3.44417      6.25583     24.28273         0.361031     -0.127539      0.158750
      6.13093      5.47343     24.57460        -0.260658     -0.064965     -0.362969
     -0.69579      4.07621     24.31515         0.185922     -0.377556     -0.297042
      6.11913      0.35292     24.53623        -0.348387      0.028738     -0.262017
     -0.48675      1.31120     24.51126         0.130270      0.428343     -0.388952
     -0.89394      7.04237     24.51121         0.126552      0.506016     -0.248066
      0.01546      8.09753      9.71755        -0.357668      0.032993     -0.133836
      4.73440      5.30422      9.68246         0.350554      0.219095     -0.133472
      0.03943      2.66953      9.66131         0.319005     -0.444846     -0.277767
      6.30108      2.68131     14.38228         0.468934     -0.505364     -0.898975
      1.54545      5.42499     14.38378        -1.028023     -0.452051     -1.061508
     -3.13250      8.17410     14.41713         0.611315      0.692933     -1.677881
     -1.61341      5.42461     18.84588         1.134385      0.289635      1.923462
      3.13657      2.67116     18.84738        -0.712546     -0.693995      0.828945
      3.12971      8.19495     18.88073        -0.504030      0.978108      1.417685
      4.68804      0.08430     23.52699         0.400091     -0.619367     -0.006290
     -0.13043      2.63529     23.35609        -0.272523      0.037182      0.197497
      4.79255      5.45438     23.41624        -0.126528      0.379480     -0.324675
      1.61169      5.46294      7.70585         0.027397     -0.109985      0.906320
      6.32463      2.60442      7.64164         0.046338      0.002364      0.624249
      3.13212      2.64508     12.09277        -0.071809     -0.192552     -0.249436
     -1.60184      5.38344     12.10443        -0.067627      0.216627     -0.182852
     -0.02524      2.69115     16.62720         0.003462     -0.157088     -0.133126
     -0.00423      8.16379     16.63215         0.110618      0.079088      0.003149
     -3.15309      8.16914     21.12355         0.020426     -0.119120      0.185871
      6.27116      2.66741     21.14804        -0.015347     -0.035053      0.235646
      3.50529      8.15438      8.63650         0.049449      0.129666      0.202869
     -1.69064      5.47802      8.86235        -0.000194      0.084360      0.038379
      3.12659      2.44605      8.80264        -0.014080     -0.118809      0.128652
      6.29412      2.67970     11.01055         0.014773     -0.046127     -0.078269
      1.53866      5.33111     11.01979         0.000909      0.018360     -0.047784
     -3.11289      8.09659     10.87162        -0.018872      0.039763     -0.098025
      4.72810      5.36643     13.14302         0.067043      0.061410     -0.272371
     -0.06748      8.13759     13.20855         0.006711      0.034028     -0.145696
      0.00402      2.71232     13.18550        -0.010183     -0.097924     -0.096153
     -1.57756      5.42583     15.50498         0.257034     -0.073373     -0.408248
      3.12591      2.68819     15.50515        -0.146284     -0.278313     -0.358367
      3.13022      8.17876     15.51947        -0.131987      0.350211     -0.234494
      1.54216      5.42132     17.72353        -0.328195      0.023625      0.328599
      6.29323      2.68125     17.74639         0.156798     -0.316030      0.194421
     -3.16232      8.17876     17.75321         0.130113      0.333096      0.279244
     -0.02690      8.16389     20.01564         0.059753     -0.162612      0.137667
     -0.03848      2.65500     19.99477         0.011108      0.072015      0.155034
      4.76403      5.44948     19.98797        -0.121606      0.019866      0.454164
      3.17012      2.60181     22.06154        -0.072376      0.222515     -0.323679
     -1.59343      5.49020     22.42253         0.175525      0.026408      0.032065
      3.07978      8.13890     22.55937        -0.049964     -0.203440      0.029586
      6.62889      2.85803     24.72248         0.228600      0.007572     -0.066088
     -3.18207      8.01558     24.51515        -0.116430     -0.187861     -0.131205
      1.12884      5.77285     24.89827        -0.146112      0.103241     -0.269433
      3.16068      8.12673     12.08173         0.066168      0.107761     -0.439226
      4.70686      5.43442     16.61954        -0.058743     -0.250771     -0.427209
      1.58281      5.39340     21.16588        -0.081776      0.214762      0.180408
      3.19291      3.05237     25.53903         1.144681     -2.112563     -1.375670
 -----------------------------------------------------------------------------------
    total drift:                                0.045039      0.017065      0.083227

 magnetization (x)

# of ion       s       p       d       f       tot
--------------------------------------------------
    1       -0.001  -0.027  -0.000   0.000  -0.028
    2        0.000  -0.001  -0.000   0.000  -0.001
    3        0.000   0.000  -0.000   0.000   0.000
    4        0.000   0.008  -0.000   0.000   0.008
    5       -0.001  -0.025  -0.000   0.000  -0.026
    6        0.000   0.006  -0.000   0.000   0.006
    7       -0.001  -0.039   0.000   0.000  -0.039
    8        0.000   0.012  -0.000   0.000   0.013
    9       -0.000  -0.003   0.000   0.000  -0.003
   10        0.001   0.021   0.000   0.000   0.022
   11        0.004   0.166   0.001   0.000   0.172
   12       -0.000  -0.031   0.000   0.000  -0.032
   13       -0.000  -0.003  -0.000   0.000  -0.003
   14        0.000   0.004   0.000   0.000   0.004
   15        0.000   0.003   0.000   0.000   0.003
   16        0.000   0.004   0.000   0.000   0.004
   17        0.000  -0.000   0.000   0.000  -0.000
   18       -0.000  -0.003  -0.000   0.000  -0.003
   19       -0.000  -0.009  -0.000   0.000  -0.009
   20        0.000   0.011   0.000   0.000   0.012
   21        0.000   0.014   0.000   0.000   0.015
   22        0.000   0.008   0.000   0.000   0.009
   23        0.000   0.013   0.000   0.000   0.013
   24       -0.000  -0.006  -0.000   0.000  -0.006
   25        0.000   0.009   0.000   0.000   0.010
   26        0.001   0.026   0.000   0.000   0.027
   27        0.001   0.065   0.001   0.000   0.067
   28        0.002   0.085   0.001   0.000   0.089
   29        0.002   0.102   0.001   0.000   0.106
   30        0.003   0.136   0.002   0.000   0.141
   31        0.000   0.010   0.000   0.000   0.010
   32        0.000   0.005   0.000   0.000   0.006
   33        0.000   0.009   0.000   0.000   0.010
   34        0.000   0.009   0.000   0.000   0.010
   35        0.000   0.006   0.000   0.000   0.006
   36        0.000   0.011   0.000   0.000   0.011
   37        0.000   0.008   0.000   0.000   0.008
   38        0.000   0.005   0.000   0.000   0.006
   39        0.000   0.003  -0.000   0.000   0.003
   40        0.003   0.142   0.002   0.000   0.147
   41        0.000   0.007   0.000   0.000   0.007
   42        0.000   0.006   0.000   0.000   0.006
   43        0.000   0.002  -0.000   0.000   0.002
   44        0.002   0.092   0.001   0.000   0.096
   45        0.002   0.078   0.001   0.000   0.081
   46       -0.001  -0.041  -0.001   0.000  -0.044
   47       -0.001  -0.030  -0.001   0.000  -0.032
   48       -0.002  -0.089  -0.002   0.000  -0.094
   49        0.000   0.003  -0.000   0.000   0.003
   50       -0.000  -0.006  -0.000   0.000  -0.006
   51        0.000   0.004  -0.000   0.000   0.004
   52        0.000   0.002  -0.000   0.000   0.002
   53       -0.000  -0.006  -0.000   0.000  -0.007
   54       -0.000  -0.001  -0.000   0.000  -0.001
   55       -0.000  -0.007  -0.000   0.000  -0.007
   56       -0.000  -0.002  -0.000   0.000  -0.002
   57        0.000   0.001  -0.000   0.000   0.001
   58       -0.005  -0.213  -0.003   0.000  -0.221
   59       -0.000  -0.005  -0.000   0.000  -0.005
   60       -0.000  -0.003  -0.000   0.000  -0.003
   61       -0.000  -0.004  -0.000   0.000  -0.005
   62       -0.003  -0.134  -0.002   0.000  -0.139
   63       -0.004  -0.138  -0.002   0.000  -0.143
   64        0.002   0.073   0.002   0.000   0.077
   65        0.002   0.078   0.002   0.000   0.082
   66        0.004   0.150   0.002   0.000   0.155
   67       -0.001  -0.024   0.000   0.000  -0.024
   68       -0.000  -0.025   0.000   0.000  -0.025
   69       -0.001  -0.022   0.000   0.000  -0.022
   70       -0.000  -0.006   0.000   0.000  -0.006
   71       -0.000  -0.003   0.000   0.000  -0.003
   72        0.000   0.006  -0.000   0.000   0.006
   73        0.000   0.001   0.002  -0.000   0.003
   74       -0.001  -0.001  -0.003   0.000  -0.004
   75       -0.000  -0.000  -0.002  -0.000  -0.002
   76       -0.001  -0.001  -0.002   0.000  -0.004
   77       -0.001  -0.001  -0.007   0.000  -0.009
   78       -0.001  -0.001  -0.005   0.000  -0.007
   79       -0.000  -0.000  -0.006   0.000  -0.006
   80       -0.000  -0.001  -0.003   0.000  -0.003
   81       -0.000  -0.000  -0.005   0.000  -0.006
   82        0.000  -0.000   0.001   0.000   0.001
   83        0.000   0.001   0.003  -0.000   0.004
   84        0.000   0.000   0.005  -0.000   0.005
   85       -0.025  -0.025  -0.000   0.000  -0.051
   86        0.006   0.005  -0.000   0.000   0.011
   87       -0.000  -0.000   0.000   0.000  -0.000
   88        0.000  -0.000   0.000   0.000  -0.000
   89        0.000  -0.000   0.000   0.000   0.000
   90       -0.000  -0.000   0.000   0.000  -0.000
   91       -0.000   0.000  -0.000   0.000  -0.000
   92       -0.000  -0.000  -0.000   0.000  -0.000
   93        0.001   0.000   0.001   0.000   0.002
   94        0.000   0.000   0.000   0.000   0.000
   95        0.000   0.000   0.000   0.000   0.000
   96       -0.000  -0.000  -0.001  -0.000  -0.001
   97        0.001   0.000   0.001   0.000   0.002
   98       -0.000  -0.000  -0.000   0.000  -0.001
   99       -0.000  -0.000  -0.000   0.000  -0.000
  100       -0.000  -0.000  -0.000  -0.000  -0.001
  101        0.000   0.000   0.000   0.000   0.000
  102        0.000   0.000   0.000   0.000   0.000
  103        0.000   0.000   0.000   0.000   0.001
  104        0.000   0.000   0.000   0.000   0.001
  105       -0.001  -0.000  -0.000   0.000  -0.001
  106        0.000   0.000   0.000   0.000   0.000
  107        0.000   0.000   0.000   0.000   0.000
  108       -0.000   0.000  -0.000  -0.000  -0.000
  109       -0.000  -0.000  -0.000  -0.000  -0.001
  110       -0.002  -0.001  -0.003  -0.000  -0.005
  111       -0.001  -0.001  -0.000   0.000  -0.003
  112        0.000   0.000   0.000  -0.000   0.000
  113        0.000   0.000   0.000  -0.000   0.000
  114       -0.000  -0.000  -0.000   0.000  -0.001
  115       -0.000  -0.000  -0.000   0.000  -0.000
  116       -0.000  -0.000  -0.000   0.000  -0.001
  117        0.003   0.001   0.713   0.000   0.717
  118        0.008   0.002   1.890   0.000   1.900
  119       -0.008  -0.002  -1.933  -0.001  -1.945
  120        0.008  -0.006   1.087   0.001   1.090
--------------------------------------------------
tot         -0.002   0.469   1.739   0.002   2.208
```

The whole job in r²SCAN+rVV10+U, with the crystal's run, took 260 minutes on a machine with 60 CPU cores. For each point the relaxation's driver returned the following. Its force is the largest on a free atom, after the crystal's are taken off.

| Point | Energy (eV) | Work added back (eV) | Largest force (eV/Å) | Surface energy (J/m²) | Expected further fall (J/m²) | Electronic cycles |
| --- | --- | --- | --- | --- | --- | --- |
| 1 | −1601.8016 | −0.0336 | 2.734 | 2.0763 | 0.1315 | 26 |

At the lowest point, γ = (E_slab + W − N e_crystal)/2A = (−1601.8016 + (−0.0336) − 120 × (−13.51648))/(2 × 77.71) = 0.12959 eV/Å², or 2.076 J/m². PET-OMat gave 1.730. The largest force on a held atom is 2.25 eV/Å. No step was taken in DFT, so this is its energy at PET-OMat's geometry, and a step is expected to gain 0.1315 J/m².

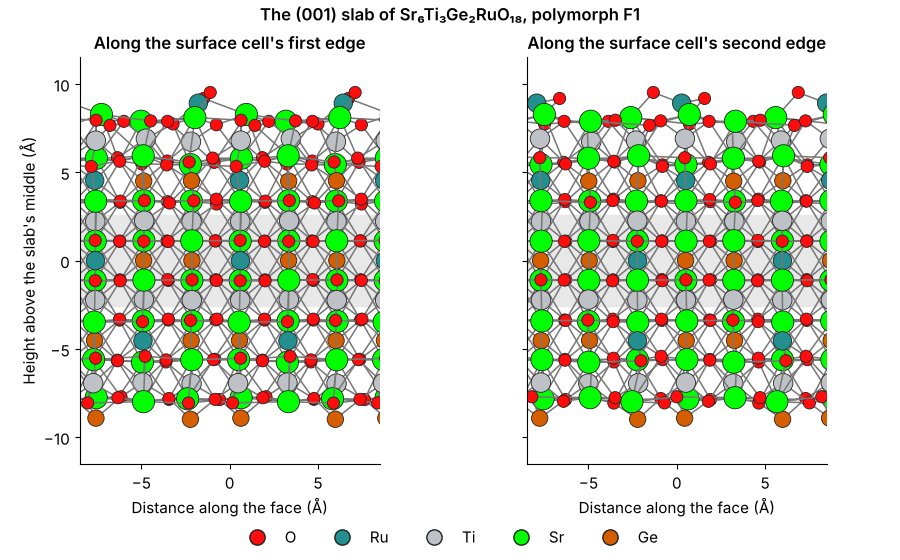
The (001) slab as PET-OMat relaxed it, seen edge on from two directions, with vacuum above and below. The grey band spans the atoms that were held where the crystal has them.

The crystal has a gap of 0.95 eV, but this slab has none. Its sides differ, so charge may pass between them, which PET-OMat can't test. So this γ is rough and has no error bar.

In the search for molecules' sites, one side of this face fell by 0.358 eV in 77.7 Å² of PET-OMat's slab, or 0.074 J/m².

Once relaxed it has O outermost on top and Ge below. The atom that moved most is O 64, by 1.91 Å. The atoms are numbered in the order of VASP's output. In the table x and y lie in the face and z is the height above the slab's middle, all in Å. The move is from the atom's place in the crystal, and a positive outward move is away from the middle. Neighbours are counted out to the bonds' cutoffs.

| Atom | x | y | z | Move | Outward | Neighbours in the crystal, as cut and relaxed |
| --- | --- | --- | --- | --- | --- | --- |
| O 1 | 0.617 | 4.256 | −7.867 | 0.232 | +0.026 | 6, 5, 5 |
| O 2 | 7.942 | 2.497 | −8.065 | 0.327 | +0.234 | 6, 5, 5 |
| O 3 | 5.516 | 1.394 | −7.808 | 0.045 | −0.021 | 6, 5, 5 |
| O 4 | 0.926 | 1.388 | −7.854 | 0.158 | +0.026 | 6, 4, 4 |
| O 5 | 3.198 | 4.997 | −8.056 | 0.476 | +0.229 | 6, 5, 5 |
| O 6 | 5.764 | 4.005 | −7.855 | 0.245 | +0.041 | 6, 5, 5 |
| O 7 | 1.303 | 6.884 | −7.710 | 0.524 | −0.102 | 6, 5, 5 |
| O 8 | 5.437 | 6.705 | −7.761 | 0.100 | −0.046 | 6, 4, 4 |
| O 9 | −1.362 | 7.926 | −7.966 | 0.365 | +0.183 | 6, 4, 4 |
| O 10 | −0.794 | 1.219 | −5.737 | 0.199 | +0.131 | 6, 6, 6 |
| O 11 | 3.760 | 6.687 | −5.670 | 0.219 | +0.069 | 6, 6, 6 |
| O 12 | 1.542 | 8.249 | −5.419 | 0.186 | −0.168 | 6, 6, 6 |
| O 13 | 1.544 | 2.728 | −5.596 | 0.061 | +0.016 | 6, 6, 6 |
| O 14 | −0.945 | 3.993 | −5.586 | 0.187 | +0.022 | 6, 6, 6 |
| O 15 | 6.272 | 5.447 | −5.527 | 0.072 | −0.026 | 6, 6, 6 |
| O 16 | 3.823 | 1.228 | −5.623 | 0.173 | +0.071 | 6, 6, 6 |
| O 17 | 3.950 | 3.909 | −5.606 | 0.131 | +0.059 | 6, 6, 6 |
| O 18 | −0.731 | 6.667 | −5.636 | 0.165 | +0.096 | 6, 6, 6 |
| O 19 | 2.346 | 1.364 | −3.363 | 0.028 | −0.014 | 6, 6, 6 |
| O 20 | −2.307 | 6.795 | −3.366 | 0.059 | −0.001 | 6, 6, 6 |
| O 21 | 7.074 | 4.109 | −3.314 | 0.056 | −0.051 | 6, 6, 6 |
| O 22 | 4.757 | 8.104 | −3.454 | 0.119 | +0.090 | 6, 6, 6 |
| O 23 | 2.402 | 4.034 | −3.357 | 0.065 | −0.007 | 6, 6, 6 |
| O 24 | −0.029 | 5.377 | −3.380 | 0.062 | +0.030 | 6, 6, 6 |
| O 25 | 4.727 | 2.618 | −3.383 | 0.100 | +0.036 | 6, 6, 6 |
| O 26 | 2.353 | 6.805 | −3.316 | 0.056 | −0.028 | 6, 6, 6 |
| O 27 | 7.211 | 1.351 | −3.314 | 0.145 | −0.005 | 6, 6, 6 |
| O 28 | 5.529 | 6.835 | −1.143 | held |  | 6, 6, 6 |
| O 29 | 3.099 | 5.426 | −1.138 | held |  | 6, 6, 6 |
| O 30 | 5.507 | 4.080 | −1.123 | held |  | 6, 6, 6 |
| O 31 | 0.750 | 1.357 | −1.116 | held |  | 6, 6, 6 |
| O 32 | −1.554 | 8.188 | −1.100 | held |  | 6, 6, 6 |
| O 33 | 0.746 | 6.821 | −1.089 | held |  | 6, 6, 6 |
| O 34 | 7.883 | 2.701 | −1.088 | held |  | 6, 6, 6 |
| O 35 | 0.734 | 4.035 | −1.084 | held |  | 6, 6, 6 |
| O 36 | 5.484 | 1.317 | −1.076 | held |  | 6, 6, 6 |
| O 37 | 8.664 | 1.348 | 1.086 | held |  | 6, 6, 6 |
| O 38 | 1.549 | 8.170 | 1.097 | held |  | 6, 6, 6 |
| O 39 | −0.783 | 6.814 | 1.099 | held |  | 6, 6, 6 |
| O 40 | 3.934 | 6.803 | 1.099 | held |  | 6, 6, 6 |
| O 41 | 1.524 | 2.658 | 1.100 | held |  | 6, 6, 6 |
| O 42 | 3.933 | 1.274 | 1.113 | held |  | 6, 6, 6 |
| O 43 | −0.791 | 4.034 | 1.116 | held |  | 6, 6, 6 |
| O 44 | 3.917 | 4.012 | 1.120 | held |  | 6, 6, 6 |
| O 45 | 6.319 | 5.423 | 1.145 | held |  | 6, 6, 6 |
| O 46 | 2.326 | 6.846 | 3.368 | 0.069 | +0.047 | 6, 6, 6 |
| O 47 | 2.227 | 4.080 | 3.206 | 0.191 | −0.119 | 6, 6, 6 |
| O 48 | −0.051 | 5.504 | 3.456 | 0.143 | +0.116 | 6, 6, 6 |
| O 49 | 4.724 | 8.206 | 3.401 | 0.076 | +0.053 | 6, 6, 6 |
| O 50 | 7.036 | 1.424 | 3.263 | 0.125 | −0.100 | 6, 6, 6 |
| O 51 | 4.702 | 2.796 | 3.386 | 0.129 | +0.011 | 6, 6, 6 |
| O 52 | −2.484 | 6.824 | 3.303 | 0.123 | −0.072 | 6, 6, 6 |
| O 53 | 2.341 | 1.301 | 3.338 | 0.049 | −0.041 | 6, 6, 6 |
| O 54 | 7.062 | 4.073 | 3.479 | 0.101 | +0.092 | 6, 6, 6 |
| O 55 | 5.470 | 6.806 | 5.627 | 0.094 | +0.078 | 6, 6, 6 |
| O 56 | 5.532 | 3.870 | 5.807 | 0.302 | +0.247 | 6, 6, 6 |
| O 57 | 5.470 | 1.263 | 5.421 | 0.167 | −0.141 | 6, 6, 6 |
| O 58 | 3.228 | 5.197 | 5.335 | 0.336 | −0.228 | 6, 6, 5 |
| O 59 | 0.958 | 1.297 | 5.639 | 0.223 | +0.075 | 6, 6, 6 |
| O 60 | 7.865 | 2.532 | 5.583 | 0.147 | +0.006 | 6, 6, 6 |
| O 61 | −1.576 | 8.063 | 5.477 | 0.150 | −0.103 | 6, 6, 6 |
| O 62 | 0.914 | 3.946 | 5.566 | 0.200 | −0.017 | 6, 6, 6 |
| O 63 | 0.902 | 6.683 | 5.828 | 0.292 | +0.220 | 6, 6, 6 |
| O 64 | 4.656 | 3.727 | 9.522 | 1.913 | +1.737 | 6, 5, 2 |
| O 65 | 1.525 | 3.352 | 9.183 | 1.548 | +1.394 | 6, 5, 2 |
| O 66 | 3.506 | 1.619 | 7.738 | 0.507 | −0.066 | 6, 5, 5 |
| O 67 | 3.444 | 6.256 | 7.659 | 0.743 | −0.152 | 6, 4, 4 |
| O 68 | 6.131 | 5.473 | 7.951 | 0.233 | +0.124 | 6, 4, 4 |
| O 69 | −0.696 | 4.076 | 7.692 | 0.207 | −0.146 | 6, 4, 4 |
| O 70 | 1.396 | 8.560 | 7.913 | 0.443 | +0.074 | 6, 4, 4 |
| O 71 | 8.982 | 1.311 | 7.888 | 0.372 | +0.045 | 6, 4, 4 |
| O 72 | −0.894 | 7.042 | 7.888 | 0.276 | +0.037 | 6, 4, 4 |
| Ti 73 | 0.015 | 8.098 | −6.906 | 0.218 | +0.201 | 6, 6, 6 |
| Ti 74 | 4.734 | 5.304 | −6.941 | 0.264 | +0.238 | 6, 6, 6 |
| Ti 75 | 0.039 | 2.670 | −6.962 | 0.307 | +0.292 | 6, 6, 6 |
| Ti 76 | 6.301 | 2.681 | −2.241 | held |  | 6, 6, 6 |
| Ti 77 | 1.545 | 5.425 | −2.240 | held |  | 6, 6, 6 |
| Ti 78 | −3.132 | 8.174 | −2.206 | held |  | 6, 6, 6 |
| Ti 79 | −1.613 | 5.425 | 2.223 | held |  | 6, 6, 6 |
| Ti 80 | 3.137 | 2.671 | 2.224 | held |  | 6, 6, 6 |
| Ti 81 | 3.130 | 8.195 | 2.257 | held |  | 6, 6, 6 |
| Ti 82 | −0.035 | 8.291 | 6.904 | 0.266 | +0.218 | 6, 6, 6 |
| Ti 83 | −0.130 | 2.635 | 6.733 | 0.106 | +0.045 | 6, 6, 5 |
| Ti 84 | 4.793 | 5.454 | 6.793 | 0.090 | +0.072 | 6, 6, 5 |
| Ge 85 | 1.612 | 5.463 | −8.918 | 0.053 | −0.006 | 6, 3, 3 |
| Ge 86 | 6.325 | 2.604 | −8.982 | 0.120 | +0.063 | 6, 3, 3 |
| Ge 87 | 3.132 | 2.645 | −4.531 | 0.087 | +0.071 | 6, 6, 6 |
| Ge 88 | −1.602 | 5.383 | −4.519 | 0.087 | +0.064 | 6, 6, 6 |
| Ge 89 | −0.025 | 2.691 | 0.004 | held |  | 6, 6, 6 |
| Ge 90 | −0.004 | 8.164 | 0.009 | held |  | 6, 6, 6 |
| Ge 91 | −3.153 | 8.169 | 4.500 | 0.041 | +0.033 | 6, 6, 6 |
| Ge 92 | 6.271 | 2.667 | 4.525 | 0.060 | +0.052 | 6, 6, 6 |
| Sr 93 | 3.505 | 8.154 | −7.987 | 0.407 | +0.160 | 12, 9, 9 |
| Sr 94 | −1.691 | 5.478 | −7.761 | 0.123 | −0.043 | 12, 9, 9 |
| Sr 95 | 3.127 | 2.446 | −7.821 | 0.276 | +0.023 | 12, 9, 9 |
| Sr 96 | 6.294 | 2.680 | −5.613 | 0.046 | +0.031 | 12, 12, 12 |
| Sr 97 | 1.539 | 5.331 | −5.604 | 0.099 | +0.022 | 12, 12, 12 |
| Sr 98 | −3.113 | 8.097 | −5.752 | 0.200 | +0.184 | 12, 12, 12 |
| Sr 99 | 4.728 | 5.366 | −3.480 | 0.127 | +0.117 | 12, 12, 12 |
| Sr 100 | −0.067 | 8.138 | −3.415 | 0.092 | +0.074 | 12, 12, 12 |
| Sr 101 | 0.004 | 2.712 | −3.438 | 0.105 | +0.104 | 12, 12, 12 |
| Sr 102 | −1.578 | 5.426 | −1.118 | held |  | 12, 12, 12 |
| Sr 103 | 3.126 | 2.688 | −1.118 | held |  | 12, 12, 12 |
| Sr 104 | 3.130 | 8.179 | −1.104 | held |  | 12, 12, 12 |
| Sr 105 | 1.542 | 5.421 | 1.100 | held |  | 12, 12, 12 |
| Sr 106 | 6.293 | 2.681 | 1.123 | held |  | 12, 12, 12 |
| Sr 107 | −3.162 | 8.179 | 1.130 | held |  | 12, 12, 12 |
| Sr 108 | −0.027 | 8.164 | 3.392 | 0.048 | +0.047 | 12, 12, 12 |
| Sr 109 | −0.038 | 2.655 | 3.371 | 0.037 | +0.026 | 12, 12, 12 |
| Sr 110 | 4.764 | 5.449 | 3.365 | 0.044 | +0.005 | 12, 12, 12 |
| Sr 111 | 3.170 | 2.602 | 5.438 | 0.146 | −0.126 | 12, 12, 10 |
| Sr 112 | −1.593 | 5.490 | 5.799 | 0.225 | +0.213 | 12, 12, 12 |
| Sr 113 | 3.080 | 8.139 | 5.936 | 0.351 | +0.343 | 12, 12, 12 |
| Sr 114 | 6.629 | 2.858 | 8.099 | 0.473 | +0.290 | 12, 9, 9 |
| Sr 115 | −3.182 | 8.016 | 7.892 | 0.155 | +0.083 | 12, 9, 8 |
| Sr 116 | 1.129 | 5.773 | 8.275 | 0.701 | +0.452 | 12, 9, 7 |
| Ru 117 | 3.161 | 8.127 | −4.542 | 0.083 | +0.074 | 6, 6, 6 |
| Ru 118 | 4.707 | 5.434 | −0.004 | held |  | 6, 6, 6 |
| Ru 119 | 1.583 | 5.393 | 4.543 | 0.087 | +0.083 | 6, 6, 6 |
| Ru 120 | 3.193 | 3.052 | 8.916 | 0.374 | −0.008 | 6, 3, 3 |

These are the cut slab's bonds that have an atom within 2 Å of the outermost ones, with the same pairs of atoms after relaxing.

| Bond | Count | Mean and range as cut (Å) | Relaxed (Å) |
| --- | --- | --- | --- |
| Ge–O | 6 | 1.897 (1.89 to 1.90) | 1.876 (1.86 to 1.89) |
| Sr–O | 72 | 2.735 (2.69 to 2.77) | 2.830 (2.42 to 4.49) |
| Ru–O | 3 | 1.960 (1.93 to 1.98) | 1.773 (1.72 to 1.88) |
| Ti–O | 18 | 1.948 (1.88 to 1.98) | 1.998 (1.75 to 3.23) |

No surface stress is taken from this slab, since a held atom is under more than 0.5 eV/Å or has lost a neighbour.

## What the slabs give

| Face | DFT (J/m²) | PET-OMat (J/m²) | Ratio | 2γ in DFT (meV/Å²) |
| --- | --- | --- | --- | --- |
| (001) | 2.076 | 1.730 | 1.20 | 259.2 |

The least work that parts the crystal along (001) is that of making two faces, 2γ = 4.153 J/m², or less once the slab is fully relaxed.

## Result

The one face calculated in r²SCAN+rVV10+U, (001), has roughly 2.08 J/m², with O outermost on top and Ge below. Its cut breaks 6 Ge–O bonds, 18 Sr–O bonds and 3 Ru–O bonds in each surface cell. Making two such faces takes at most 2γ = 4.15 J/m², or 259 meV/Å². PET-OMat gives 1.73 for it. In PET-OMat the 12 faces run from 1.35 to 1.83 J/m².

By PET-OMat's energies the equilibrium crystal has the most area on (131) (27% of its area), (110) (14%) and (1 0 −1) (14%), with a mean of 1.46 J/m².

## Limits

The faces are clean, in vacuum and at 0 K, and have the crystal's own composition. A rearrangement that one shake missed, a reconstruction in a larger cell, another termination or adsorbed molecules could lower them. The relaxation of (001) ended with forces of up to 2.73 eV/Å. Its next step was expected to gain 0.132 J/m², and later ones could gain more. (001) has one DFT point, at PET-OMat's geometry. The two sides of (001) differ, so its energy is their mean. In the (001) slab 2 moments ended over 0.7 μB from the crystal's. F1-1, which stands for 45% of the weight at 300 K, has no slab in DFT. The shape lacks (101) and (1 3 −3), which gave no usable slab and might take a share of it. In PET-OMat an atom moves over 2 Å on (111), which may be a reaction. DFT didn't check that, and the ranking depends on it. PET-OMat's lowest face, (131), has no DFT value, so the lowest in DFT may not be the lowest. The (001) slab has lost the crystal's gap, so its γ is rough.
